# Polymorphs under pressure: RbCu2BO3, polymorph S3

The nominal charges in RbCu2BO3 are Rb +1, Cu +1, B +3 and O -2.

## The polymorphs of RbCu2BO3 under pressure

Pressure favours the denser polymorph, since its free energy rises at a rate equal to its volume. All are counted from S3, which has the lowest free energy at 300 K among those calculated in DFT, though it need not have the lowest static energy. To first order, one that lies ΔF above it and differs in volume by ΔV overtakes it at P = −ΔF/ΔV, where one GPa times one Å³ is 6.2415 meV. The static energy ΔE gives a second estimate, without vibrations or the orderings' entropy.

No new runs are needed for this. A static energy is that of the polymorph's lowest state, as it was relaxed for the ranking in r²SCAN+rVV10, with no spin–orbit coupling, and a volume is the mean over its states by their shares at 300 K. The free energies are those of the polymorphs' ranking, which adds the learned potential's harmonic vibrations and the orderings' entropy to DFT's energies. A relaxation settles a volume only roughly, so a ΔV within a chosen 0.5%, here 0.08 Å³/atom, is taken to leave the crossing unresolved.

| polymorph | volume (Å³/atom) | ΔV (Å³/atom) | ΔF at 300 K (meV/atom) | static ΔE (meV/atom) | crossing at 300 K (GPa) | static crossing (GPa) |
| --- | --- | --- | --- | --- | --- | --- |
| S3 | 16.027 | 0.000 | 0.00 | 0.00 | — | — |
| S13 | 16.559 | +0.532 | +4.68 | +4.30 | none | none |
| S2 | 16.750 | +0.723 | +7.19 | +7.22 | none | none |
| S1 | 17.190 | +1.163 | +9.35 | +9.18 | none | none |
| S6 | 16.398 | +0.371 | +9.46 | +9.98 | none | none |
| S73 | 14.802 | -1.225 | +12.26 | +15.20 | 1.60 | 1.99 |
| S4 | 17.290 | +1.263 | +13.18 | +13.74 | none | none |
| S7 | 16.886 | +0.859 | +13.40 | +13.78 | none | none |
| S5 | 17.255 | +1.228 | +13.45 | +13.97 | none | none |
| S8 | 17.157 | +1.130 | +17.17 | +18.29 | none | none |
| S91 | 18.191 | +2.164 | +35.41 | +36.56 | none | none |

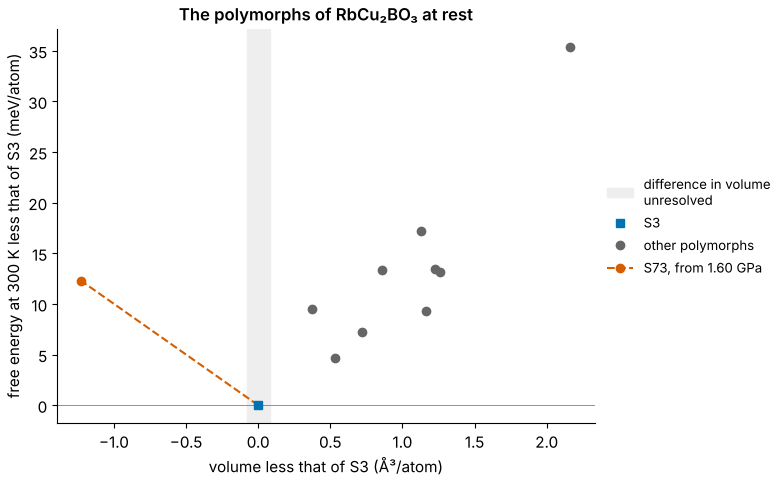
Each polymorph's free energy at 300 K against its static volume, both counted from those of S3. Pressure favours the points to the left. A dashed line leads to each polymorph that takes over, and its steepness is proportional to the pressure at which it does.

First order neglects that two polymorphs may compress differently, so it holds only at a pressure that is small beside the bulk modulus. That of S3 is 26.8 GPa, and the order is followed to a fifth of it, 5.4 GPa. At 300 K, S73 takes over from S3 at 12.26/(1.225 × 6.2415) = 1.60 GPa. Moving their difference in volume by 0.08 either way makes that 1.51 to 1.72 GPa, and each meV per atom of error in their free energies moves it by 0.13 GPa.

### Beyond first order

S3 and S13 have equations of state, so each one's static enthalpy is its energy at rest plus the integral of V over P along its fitted Birch–Murnaghan curve. Their energies were calculated again for those runs, for their main orderings, with their own k-meshes and in r²SCAN+rVV10, so the differences need not be those of the first table. VASP's energies of the unstrained cells, in eV, are:

```
S3, 28 atoms
   1 F= -.28892169E+03 E0= -.28892169E+03  d E =-.219604E-12
S13, 28 atoms
   1 F= -.28880178E+03 E0= -.28880178E+03  d E =-.341359E-14
```

With the fits, they give:

| polymorph | energy relative to S3 (meV/atom) | volume (Å³/atom) | K (GPa) | K′ | fitted up to (GPa) |
| --- | --- | --- | --- | --- | --- |
| S3 | 0.00 | 16.026 | 26.8 ± 3.8 | 6.05 | 3.03 |
| S13 | +4.28 | 16.535 | 21.5 ± 0.9 | 6.82 | 6.99 |

In meV per atom, the integrals and the enthalpies are:

|  | 0 GPa | 0.25 GPa | 0.5 GPa | 1 GPa | 2 GPa | 3 GPa |
| --- | --- | --- | --- | --- | --- | --- |
| integral for S3 | 0.0 | 24.9 | 49.6 | 98.3 | 193.6 | 286.5 |
| integral for S13 | 0.0 | 25.7 | 51.0 | 101.1 | 198.5 | 293.2 |
| enthalpy of S13 relative to S3 | 4.3 | 5.0 | 5.8 | 7.0 | 9.2 | 11.0 |

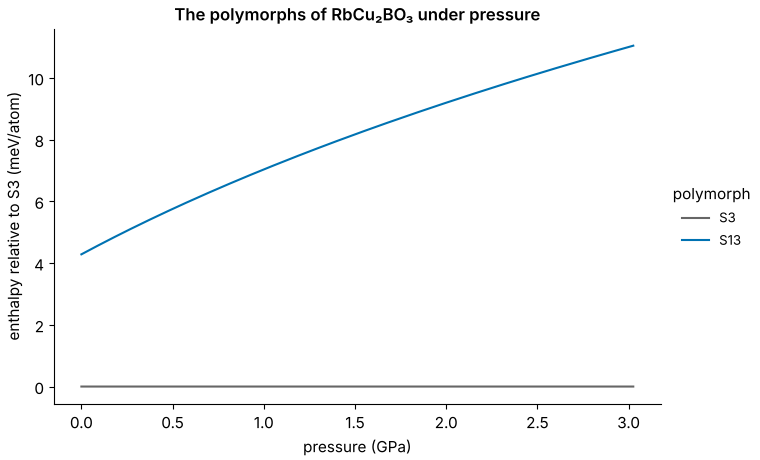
The static enthalpy of each polymorph that has an equation of state, relative to that of S3, up to the highest pressure that was fitted for both.

Without vibrations, S13 is above S3 at every pressure from 0 to 3.03 GPa. Its thermal term is its ΔF less the static difference between the two main orderings in the polymorphs' ranking, 4.68 − 4.30 = +0.38 meV per atom, which puts it at +4.66 at 300 K and no pressure. With that term held fixed, S13 is above S3 at every pressure from 0 to 3.03 GPa.

### How far to trust it

The thermal terms are the learned potential's and harmonic, which is poor for a polymorph with soft modes, and nothing here measures their error. The volumes are static ones at rest, so thermal expansion is left out. Only polymorphs that were calculated in DFT are compared, so a denser one that is high at rest would be missed, and so would decomposition into other compounds.
